# The electronic structure of KRbTlP3O9, state by state (part 1 of 2)

The nominal charges in KRbTlP3O9 are K +1, Rb +1, Tl +1, P +5 and O -2. A search with a learned interatomic potential found its low states, of which a few were chosen to stand for the rest. The states were relaxed in DFT (VASP 6.6.1, r²SCAN+rVV10, PAW, a cutoff of 600 eV, no spin-orbit coupling and no U), keeping their symmetry. They were picked by the potential's energies, as the lowest states of the close polymorphs and of some unlike ones, with samples of the orderings, so some low states are left out. The relaxations used a coarser k-mesh than the final energies and bands. A structure is given by its space group, its conventional cell in Å and degrees, and one atom of each site, with its Wyckoff position and fractional coordinates. Wave vectors and meshes refer to the primitive cell that was calculated, which isn't always the one printed. An atom's neighbours are those within 1.2 times the distance of its nearest, with each distance scaled by the two atoms' covalent radii, and any within the sum of those radii.

F1-1, one ordering of polymorph F1, has 60 atoms in the cell that was calculated.
Its relaxation, from the learned potential's structure, with the volume in Å³/atom, the pressure in GPa, the largest force in eV/Å and the energy in meV/atom above the last step's:
15.608 +0.72 0.288 +0.72
15.298 +1.42 0.296 +0.85
15.485 -0.07 0.030 0.00
Relaxed:
P1; a 7.582, b 10.374, c 11.920, α 85.4, β 84.3, γ 87.1
K 0.527 0.188 0.589
K 0.204 0.523 0.589
K 0.800 0.476 0.410
K 0.474 0.809 0.408
Rb 0.935 0.286 0.087
Rb 0.600 0.621 0.094
Rb 0.404 0.375 0.904
Rb 0.870 0.859 0.591
Tl 0.734 0.036 0.907
Tl 0.129 0.142 0.409
Tl 0.273 0.958 0.089
Tl 0.069 0.704 0.913
P 0.286 0.888 0.675
P 0.453 0.225 0.182
P 0.380 0.434 0.330
P 0.209 0.107 0.812
P 0.943 0.233 0.674
P 0.117 0.548 0.185
P 0.064 0.767 0.322
P 0.884 0.449 0.814
P 0.621 0.561 0.669
P 0.797 0.894 0.186
P 0.711 0.107 0.328
P 0.542 0.768 0.820
O 0.482 0.867 0.718
O 0.483 0.366 0.224
O 0.182 0.458 0.291
O 0.177 0.964 0.776
O 0.848 0.111 0.675
O 0.260 0.205 0.181
O 0.792 0.234 0.331
O 0.402 0.127 0.810
O 0.306 0.974 0.570
O 0.576 0.212 0.078
O 0.363 0.342 0.432
O 0.089 0.126 0.917
O 0.143 0.201 0.708
O 0.156 0.692 0.216
O 0.863 0.798 0.289
O 0.849 0.305 0.781
O 0.537 0.435 0.666
O 0.922 0.533 0.189
O 0.467 0.559 0.334
O 0.078 0.466 0.811
O 0.960 0.324 0.571
O 0.234 0.524 0.080
O 0.048 0.678 0.426
O 0.766 0.469 0.919
O 0.819 0.540 0.708
O 0.824 0.036 0.226
O 0.516 0.128 0.285
O 0.516 0.628 0.775
O 0.200 0.762 0.678
O 0.605 0.871 0.186
O 0.160 0.889 0.318
O 0.733 0.790 0.826
O 0.634 0.653 0.567
O 0.920 0.882 0.082
O 0.690 0.016 0.431
O 0.414 0.777 0.922
Rb has 7 or 8 O at 2.81–3.42 Å (uncounted ones from 3.51); K has 7 O at 2.71–3.15 Å; Tl has 7 O at 2.78–3.18 Å; P has 4 O at 1.48–1.62 Å.
By those neighbours, the Rb polyhedra share corners and edges with one another and form isolated groups and chains; the K polyhedra share edges with one another and form chains; the Tl polyhedra share edges with one another and form isolated groups; the P polyhedra share corners with one another and form chains. All the bonds between cations and anions together form a three-dimensional network.

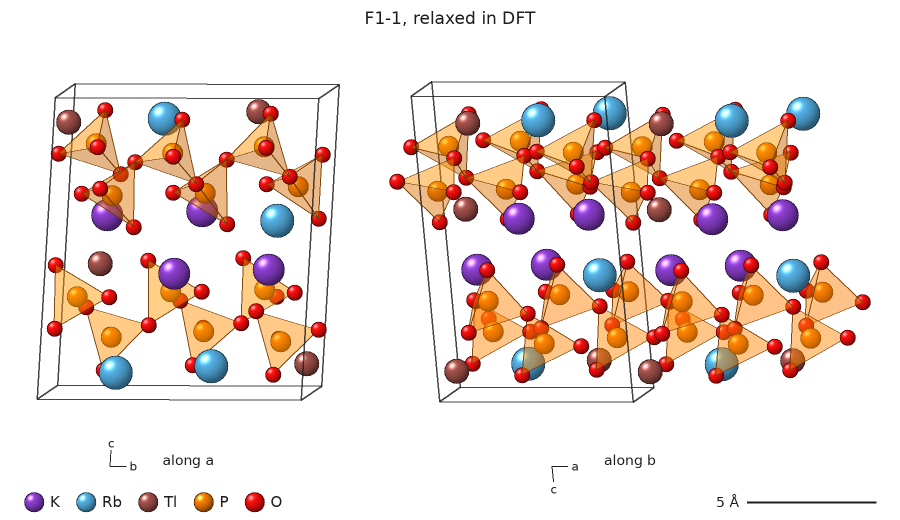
F1-1, relaxed in DFT, seen along a (left) and along b (right), with its conventional cell outlined. Polyhedra are drawn round P, and the bonds of Rb, K and Tl are left out.

Volume 15.49 Å³/atom. Energy 0.0 meV/atom above DFT's lowest, where the learned potential had 0.0 above its own lowest of these.
On the final k-mesh, 3×3×2, the largest force is 0.030 eV/Å.
The gap is 5.13 eV, and the smallest direct one 5.16 eV.
The valence top lies at k = (0.333, 0.000, 0.500) in the calculated cell's axes, and is, by the weights at the k-mesh's own edge, 60% O p and 38% Tl s. Its inverse masses along x, y and z are 0.03, 0.24 and 0.14 per electron mass.
The conduction bottom lies at k = (0.333, 0.333, 0.500) in the calculated cell's axes, and is, by the weights at the k-mesh's own edge, 58% Tl p, 16% O p and 14% O s. Its inverse masses along x, y and z are 0.79, 0.36 and 0.19 per electron mass.
The relaxation and the bands in r²SCAN+rVV10 took 3939 s on 16 CPU cores (AMD EPYC).
In our DFT code, on that code's own k-mesh, r²SCAN without rVV10 gives a gap of 5.21 eV and the hybrid with 37.7% exact exchange 7.80 eV. That share is 1/ε∞, with ε∞ = 2.65 from r²SCAN's linear response for this state. Adding the shift gives 7.72 eV.
The density of states per eV and atom, smeared by 0.1 eV, against the energy in eV from the valence top. An orbital's share counts only what lies in the atoms' spheres. Energies with no states are left out. Columns: total, O s, O p, K d, Rb d, Tl s, Tl p.
-8.0: 0.03 0.00 0.00 0.00 0.00 0.00 0.00
-6.4: 0.01 0.00 0.00 0.00 0.00 0.00 0.00
-6.2: 0.08 0.01 0.03 0.00 0.00 0.00 0.00
-6.0: 0.28 0.03 0.13 0.00 0.00 0.01 0.00
-5.8: 0.82 0.07 0.40 0.00 0.00 0.01 0.00
-5.6: 0.68 0.05 0.35 0.00 0.00 0.00 0.00
-5.4: 0.41 0.03 0.21 0.00 0.00 0.00 0.00
-5.2: 0.58 0.05 0.30 0.00 0.00 0.00 0.00
-5.0: 0.59 0.04 0.31 0.00 0.00 0.00 0.00
-4.8: 0.46 0.03 0.25 0.00 0.00 0.00 0.00
-4.6: 0.12 0.01 0.07 0.00 0.00 0.00 0.00
-4.4: 0.19 0.01 0.10 0.00 0.00 0.01 0.00
-4.2: 0.47 0.01 0.27 0.00 0.00 0.02 0.00
-4.0: 0.57 0.02 0.34 0.00 0.00 0.01 0.00
-3.8: 0.44 0.02 0.26 0.00 0.00 0.01 0.00
-3.6: 0.44 0.02 0.26 0.00 0.00 0.02 0.00
-3.4: 0.37 0.01 0.21 0.00 0.00 0.02 0.00
-3.2: 0.51 0.01 0.32 0.00 0.00 0.01 0.00
-3.0: 0.68 0.01 0.45 0.00 0.00 0.01 0.00
-2.8: 0.41 0.01 0.26 0.00 0.00 0.01 0.00
-2.6: 0.38 0.00 0.23 0.00 0.00 0.01 0.00
-2.4: 0.71 0.00 0.46 0.00 0.00 0.01 0.00
-2.2: 0.77 0.00 0.50 0.00 0.00 0.01 0.00
-2.0: 0.56 0.00 0.37 0.00 0.00 0.01 0.00
-1.8: 0.59 0.00 0.40 0.00 0.00 0.02 0.00
-1.6: 0.53 0.00 0.36 0.00 0.00 0.01 0.00
-1.4: 0.78 0.00 0.54 0.00 0.00 0.01 0.00
-1.2: 1.11 0.00 0.79 0.00 0.00 0.01 0.00
-1.0: 1.13 0.00 0.81 0.00 0.00 0.01 0.00
-0.8: 1.06 0.00 0.77 0.00 0.00 0.01 0.00
-0.6: 0.30 0.00 0.21 0.00 0.00 0.01 0.00
-0.4: 0.15 0.00 0.08 0.00 0.00 0.04 0.00
-0.2: 0.28 0.00 0.14 0.00 0.00 0.08 0.00
0.0: 0.20 0.00 0.10 0.00 0.00 0.06 0.00
0.2: 0.01 0.00 0.01 0.00 0.00 0.00 0.00
5.0: 0.02 0.00 0.00 0.00 0.00 0.00 0.01
5.2: 0.09 0.00 0.01 0.00 0.00 0.00 0.02
5.4: 0.10 0.01 0.01 0.00 0.00 0.00 0.02
5.6: 0.16 0.01 0.01 0.00 0.00 0.00 0.04
5.8: 0.18 0.01 0.01 0.00 0.00 0.00 0.04
6.0: 0.23 0.01 0.02 0.00 0.00 0.00 0.06
6.2: 0.25 0.01 0.02 0.00 0.00 0.00 0.06
6.4: 0.25 0.01 0.02 0.00 0.00 0.00 0.06
6.6: 0.14 0.01 0.01 0.00 0.00 0.00 0.04
6.8: 0.17 0.01 0.01 0.00 0.00 0.00 0.04
7.0: 0.15 0.01 0.01 0.00 0.00 0.00 0.03
7.2: 0.17 0.01 0.02 0.00 0.00 0.00 0.04
7.4: 0.14 0.01 0.01 0.00 0.00 0.00 0.03
7.6: 0.11 0.01 0.01 0.00 0.00 0.00 0.02
7.8: 0.12 0.01 0.01 0.00 0.00 0.00 0.01
8.0: 0.26 0.02 0.03 0.01 0.01 0.00 0.01
8.2: 0.39 0.02 0.05 0.01 0.02 0.00 0.01
8.4: 0.56 0.03 0.08 0.03 0.03 0.00 0.01
8.6: 0.64 0.03 0.09 0.03 0.03 0.00 0.01
8.8: 0.66 0.03 0.09 0.04 0.03 0.00 0.01
9.0: 0.62 0.02 0.08 0.04 0.03 0.00 0.01
9.2: 0.61 0.02 0.08 0.04 0.03 0.00 0.01
9.4: 0.60 0.02 0.08 0.04 0.04 0.00 0.01
9.6: 0.60 0.02 0.08 0.04 0.04 0.00 0.01
9.8: 0.59 0.01 0.08 0.04 0.04 0.00 0.01
10.0: 0.60 0.01 0.08 0.05 0.05 0.00 0.01
10.2: 0.57 0.01 0.08 0.05 0.05 0.00 0.01
10.4: 0.49 0.01 0.07 0.05 0.04 0.00 0.01
10.6: 0.50 0.01 0.07 0.06 0.04 0.00 0.01

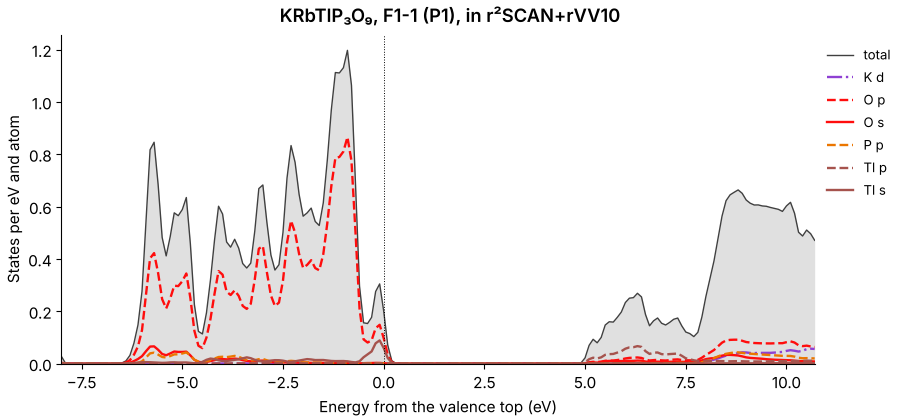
Density of states of F1-1, smeared by 0.1 eV. The gap on the k-mesh is 5.13 eV. The valence top has most weight on O p, and the conduction bottom on Tl p. No bands along a path were calculated for this cell of 60 atoms.

F1-1250, an ordering of polymorph F1, has 60 atoms in the cell that was calculated.
Its relaxation, from the learned potential's structure, with the volume in Å³/atom, the pressure in GPa, the largest force in eV/Å and the energy in meV/atom above the last step's:
15.639 +0.92 0.558 +3.12
15.328 +1.61 0.557 +3.00
15.450 +0.02 0.158 +0.35
15.528 -0.14 0.097 +0.19
15.516 -0.01 0.055 +0.04
15.493 0.00 0.046 +0.02
15.500 -0.01 0.011 0.00
Relaxed:
P1; a 7.574, b 10.395, c 11.915, α 85.5, β 84.4, γ 87.1
K 0.941 0.285 0.094
Rb 0.736 0.044 0.910
K 0.140 0.141 0.408
Rb 0.609 0.619 0.085
K 0.198 0.525 0.590
Rb 0.798 0.471 0.409
Rb 0.263 0.951 0.091
K 0.864 0.857 0.587
Tl 0.536 0.188 0.591
Tl 0.403 0.372 0.910
Tl 0.071 0.702 0.904
Tl 0.459 0.809 0.411
P 0.276 0.898 0.677
P 0.459 0.223 0.184
P 0.379 0.438 0.324
P 0.214 0.111 0.822
P 0.959 0.225 0.672
P 0.122 0.557 0.178
P 0.045 0.769 0.327
P 0.880 0.435 0.817
P 0.614 0.562 0.678
P 0.782 0.884 0.183
P 0.724 0.101 0.323
P 0.547 0.781 0.815
O 0.477 0.871 0.710
O 0.488 0.365 0.222
O 0.183 0.462 0.283
O 0.180 0.968 0.785
O 0.875 0.099 0.669
O 0.267 0.202 0.182
O 0.819 0.222 0.320
O 0.408 0.127 0.823
O 0.286 0.990 0.575
O 0.585 0.206 0.081
O 0.359 0.350 0.429
O 0.092 0.131 0.926
O 0.154 0.203 0.716
O 0.148 0.698 0.221
O 0.846 0.791 0.288
O 0.848 0.295 0.775
O 0.518 0.441 0.678
O 0.932 0.534 0.173
O 0.467 0.563 0.324
O 0.074 0.457 0.814
O 0.980 0.315 0.569
O 0.250 0.545 0.077
O 0.032 0.680 0.430
O 0.763 0.447 0.924
O 0.811 0.532 0.716
O 0.818 0.026 0.217
O 0.523 0.130 0.289
O 0.514 0.637 0.782
O 0.185 0.774 0.676
O 0.588 0.867 0.185
O 0.128 0.896 0.327
O 0.741 0.800 0.809
O 0.636 0.652 0.575
O 0.900 0.863 0.078
O 0.710 0.011 0.427
O 0.431 0.801 0.920
Rb has 7 O at 2.82–3.15 Å; K has 7 O at 2.71–3.16 Å; Tl has 7 O at 2.80–3.15 Å; P has 4 O at 1.48–1.62 Å.
By those neighbours, the Rb polyhedra share edges with one another and form isolated groups; the K polyhedra share edges with one another and form isolated groups; the Tl polyhedra share edges with one another and form isolated groups; the P polyhedra share corners with one another and form chains. All the bonds between cations and anions together form a three-dimensional network.

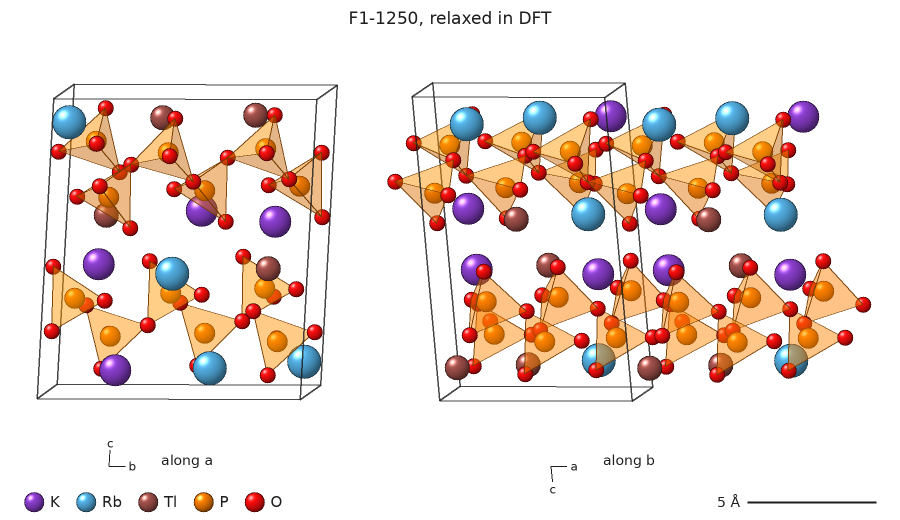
F1-1250, relaxed in DFT, seen along a (left) and along b (right), with its conventional cell outlined. Polyhedra are drawn round P, and the bonds of Rb, K and Tl are left out.

Volume 15.50 Å³/atom. Energy +1.2 meV/atom above DFT's lowest, where the learned potential had +1.1 above its own lowest of these.
On the final k-mesh, 3×3×2, the largest force is 0.013 eV/Å.
The gap is 5.35 eV, and the smallest direct one 5.37 eV.
The valence top lies at k = (0.000, 0.333, 0.500) in the calculated cell's axes, and is, by the weights at the k-mesh's own edge, 61% O p and 36% Tl s. Its inverse masses along x, y and z are 0.05, 0.26 and 0.15 per electron mass.
The conduction bottom lies at k = (0.333, 0.333, 0.500) in the calculated cell's axes, and is, by the weights at the k-mesh's own edge, 52% Tl p, 17% O s, 15% O p, 4% K s and 3% Rb s. Its inverse masses along x, y and z are 0.30, 0.80 and 0.23 per electron mass.
The relaxation and the bands in r²SCAN+rVV10 took 7053 s on 16 CPU cores (AMD EPYC).
In our DFT code, on that code's own k-mesh, r²SCAN without rVV10 gives a gap of 5.35 eV and the hybrid with 37.7% exact exchange 8.01 eV. That share is 1/ε∞, with ε∞ = 2.65 from r²SCAN's linear response for F1-1, since this one's own ε∞ wasn't calculated. Adding the shift gives 8.00 eV.
The bands nearest the valence top, in eV from it:
Γ: -0.78 -0.72 -0.72 -0.66 -0.46 -0.15 -0.12 -0.06 5.54 5.68 5.85 6.07 6.12 6.25 6.28 6.47
X: -0.76 -0.74 -0.72 -0.66 -0.36 -0.28 -0.10 -0.02 5.55 5.71 5.84 5.95 6.06 6.22 6.38 6.49
Y: -0.74 -0.70 -0.69 -0.66 -0.38 -0.13 -0.12 -0.03 5.44 5.64 5.77 5.94 5.98 6.23 6.33 6.39
Z: -0.76 -0.73 -0.72 -0.67 -0.36 -0.22 -0.13 -0.05 5.57 5.70 5.86 6.04 6.09 6.16 6.29 6.36
R: -0.73 -0.72 -0.69 -0.66 -0.36 -0.24 -0.06 -0.01 5.30 5.62 5.84 5.96 6.01 6.15 6.33 6.40
T: -0.72 -0.71 -0.70 -0.69 -0.36 -0.14 -0.12 -0.03 5.50 5.52 5.78 5.87 6.14 6.20 6.31 6.39
U: -0.74 -0.74 -0.72 -0.66 -0.33 -0.27 -0.17 0.01 5.44 5.78 5.99 6.00 6.06 6.16 6.31 6.37
V: -0.73 -0.72 -0.68 -0.64 -0.29 -0.27 -0.09 -0.01 5.30 5.71 5.73 5.92 6.12 6.21 6.30 6.38
0.2 of the way from Γ to X: -0.78 -0.73 -0.71 -0.66 -0.45 -0.16 -0.11 -0.05 5.54 5.68 5.86 6.04 6.12 6.22 6.32 6.47
0.4 of the way from Γ to X: -0.77 -0.73 -0.71 -0.66 -0.43 -0.19 -0.11 -0.04 5.54 5.68 5.88 5.97 6.12 6.20 6.35 6.47
0.6 of the way from Γ to X: -0.77 -0.74 -0.71 -0.66 -0.41 -0.23 -0.11 -0.03 5.54 5.69 5.89 5.92 6.10 6.21 6.37 6.47
0.8 of the way from Γ to X: -0.77 -0.74 -0.72 -0.66 -0.38 -0.26 -0.10 -0.02 5.54 5.70 5.85 5.93 6.07 6.22 6.38 6.48
0.2 of the way from Y to Γ: -0.75 -0.71 -0.69 -0.66 -0.38 -0.14 -0.11 -0.03 5.47 5.64 5.78 5.91 6.00 6.22 6.34 6.39
0.4 of the way from Y to Γ: -0.76 -0.71 -0.70 -0.65 -0.40 -0.14 -0.12 -0.04 5.55 5.63 5.78 5.89 6.04 6.22 6.33 6.41
0.6 of the way from Y to Γ: -0.77 -0.72 -0.70 -0.65 -0.42 -0.14 -0.12 -0.04 5.59 5.65 5.78 5.93 6.07 6.22 6.31 6.44
0.8 of the way from Y to Γ: -0.77 -0.72 -0.71 -0.65 -0.45 -0.14 -0.12 -0.05 5.56 5.68 5.82 6.02 6.10 6.23 6.30 6.46
0.2 of the way from Γ to Z: -0.78 -0.72 -0.72 -0.66 -0.45 -0.15 -0.12 -0.06 5.54 5.69 5.85 6.05 6.12 6.25 6.29 6.42
0.4 of the way from Γ to Z: -0.77 -0.72 -0.72 -0.66 -0.43 -0.17 -0.12 -0.06 5.53 5.72 5.85 6.01 6.13 6.25 6.29 6.36
0.6 of the way from Γ to Z: -0.77 -0.73 -0.72 -0.67 -0.40 -0.19 -0.12 -0.06 5.54 5.73 5.85 5.99 6.13 6.21 6.29 6.35
0.8 of the way from Γ to Z: -0.76 -0.73 -0.72 -0.67 -0.37 -0.21 -0.12 -0.06 5.56 5.71 5.86 6.01 6.11 6.17 6.29 6.36
0.2 of the way from R to Γ: -0.74 -0.72 -0.70 -0.65 -0.37 -0.24 -0.06 -0.02 5.33 5.62 5.81 5.96 6.04 6.16 6.33 6.39
0.4 of the way from R to Γ: -0.75 -0.72 -0.71 -0.64 -0.39 -0.22 -0.07 -0.03 5.41 5.63 5.78 5.93 6.14 6.21 6.32 6.38
0.6 of the way from R to Γ: -0.76 -0.73 -0.72 -0.64 -0.41 -0.19 -0.09 -0.04 5.49 5.70 5.75 5.91 6.17 6.23 6.31 6.43
0.8 of the way from R to Γ: -0.77 -0.73 -0.72 -0.65 -0.45 -0.16 -0.11 -0.05 5.53 5.70 5.83 5.97 6.15 6.21 6.32 6.43
0.2 of the way from Γ to T: -0.77 -0.72 -0.71 -0.66 -0.45 -0.15 -0.12 -0.05 5.55 5.69 5.82 6.03 6.11 6.23 6.29 6.38
0.4 of the way from Γ to T: -0.77 -0.73 -0.70 -0.66 -0.41 -0.14 -0.13 -0.04 5.56 5.69 5.77 5.94 6.11 6.21 6.32 6.36
0.6 of the way from Γ to T: -0.76 -0.72 -0.70 -0.66 -0.38 -0.14 -0.13 -0.03 5.55 5.60 5.79 5.87 6.13 6.19 6.33 6.36
0.8 of the way from Γ to T: -0.74 -0.72 -0.70 -0.67 -0.37 -0.14 -0.13 -0.03 5.52 5.54 5.78 5.87 6.15 6.19 6.31 6.38
0.2 of the way from U to Γ: -0.74 -0.74 -0.72 -0.66 -0.35 -0.26 -0.16 0.01 5.44 5.78 5.98 6.00 6.07 6.17 6.30 6.38
0.4 of the way from U to Γ: -0.76 -0.74 -0.72 -0.66 -0.38 -0.24 -0.14 -0.01 5.46 5.78 5.95 6.00 6.10 6.20 6.27 6.39
0.6 of the way from U to Γ: -0.77 -0.73 -0.72 -0.66 -0.42 -0.21 -0.12 -0.03 5.49 5.76 5.89 6.03 6.13 6.21 6.30 6.38
0.8 of the way from U to Γ: -0.77 -0.73 -0.71 -0.66 -0.45 -0.17 -0.11 -0.05 5.52 5.71 5.86 6.05 6.13 6.22 6.31 6.42
0.2 of the way from Γ to V: -0.77 -0.72 -0.72 -0.65 -0.45 -0.15 -0.12 -0.05 5.55 5.67 5.82 5.96 6.13 6.21 6.33 6.48
0.4 of the way from Γ to V: -0.76 -0.72 -0.72 -0.65 -0.41 -0.18 -0.11 -0.04 5.52 5.65 5.75 5.91 6.13 6.23 6.33 6.43
0.6 of the way from Γ to V: -0.75 -0.72 -0.71 -0.64 -0.37 -0.21 -0.10 -0.03 5.40 5.69 5.73 5.92 6.13 6.25 6.29 6.40
0.8 of the way from Γ to V: -0.74 -0.72 -0.69 -0.64 -0.32 -0.24 -0.10 -0.02 5.32 5.70 5.73 5.92 6.13 6.21 6.29 6.39
The density of states per eV and atom, smeared by 0.1 eV, against the energy in eV from the valence top. An orbital's share counts only what lies in the atoms' spheres. Energies with no states are left out. Columns: total, K d, Tl s, Tl p, Rb p, Rb d, O s, O p.
-8.0: 0.10 0.00 0.00 0.00 0.08 0.00 0.00 0.01
-6.4: 0.01 0.00 0.00 0.00 0.00 0.00 0.00 0.00
-6.2: 0.07 0.00 0.00 0.00 0.00 0.00 0.01 0.03
-6.0: 0.26 0.00 0.00 0.00 0.00 0.00 0.03 0.12
-5.8: 0.75 0.00 0.01 0.00 0.01 0.00 0.06 0.37
-5.6: 0.72 0.00 0.00 0.00 0.01 0.00 0.06 0.36
-5.4: 0.43 0.00 0.00 0.00 0.00 0.00 0.03 0.22
-5.2: 0.56 0.00 0.01 0.00 0.01 0.00 0.05 0.29
-5.0: 0.59 0.00 0.00 0.00 0.01 0.00 0.04 0.31
-4.8: 0.48 0.00 0.00 0.00 0.00 0.00 0.03 0.26
-4.6: 0.14 0.00 0.00 0.00 0.00 0.00 0.01 0.08
-4.4: 0.16 0.00 0.01 0.00 0.00 0.00 0.01 0.08
-4.2: 0.48 0.00 0.02 0.00 0.00 0.00 0.01 0.27
-4.0: 0.57 0.00 0.01 0.00 0.01 0.00 0.02 0.34
-3.8: 0.45 0.00 0.01 0.00 0.00 0.00 0.02 0.26
-3.6: 0.43 0.00 0.01 0.00 0.00 0.00 0.02 0.25
-3.4: 0.38 0.00 0.02 0.00 0.00 0.00 0.01 0.22
-3.2: 0.48 0.00 0.02 0.00 0.00 0.00 0.01 0.30
-3.0: 0.67 0.00 0.01 0.00 0.00 0.00 0.01 0.44
-2.8: 0.48 0.00 0.01 0.00 0.00 0.00 0.01 0.30
-2.6: 0.39 0.00 0.01 0.00 0.00 0.00 0.00 0.24
-2.4: 0.63 0.00 0.01 0.00 0.00 0.00 0.00 0.41
-2.2: 0.78 0.00 0.01 0.00 0.00 0.00 0.00 0.51
-2.0: 0.59 0.00 0.01 0.00 0.00 0.00 0.00 0.39
-1.8: 0.58 0.00 0.01 0.00 0.00 0.00 0.00 0.38
-1.6: 0.54 0.00 0.02 0.00 0.00 0.00 0.00 0.36
-1.4: 0.75 0.00 0.01 0.00 0.00 0.00 0.00 0.52
-1.2: 1.10 0.00 0.01 0.00 0.00 0.00 0.00 0.78
-1.0: 1.11 0.00 0.01 0.00 0.00 0.00 0.00 0.80
-0.8: 1.05 0.00 0.01 0.00 0.00 0.00 0.00 0.76
-0.6: 0.37 0.00 0.00 0.00 0.00 0.00 0.00 0.27
-0.4: 0.16 0.00 0.04 0.00 0.00 0.00 0.00 0.08
-0.2: 0.27 0.00 0.08 0.00 0.00 0.00 0.00 0.14
0.0: 0.22 0.00 0.07 0.00 0.00 0.00 0.00 0.11
0.2: 0.01 0.00 0.00 0.00 0.00 0.00 0.00 0.01
5.2: 0.01 0.00 0.00 0.00 0.00 0.00 0.00 0.00
5.4: 0.10 0.00 0.00 0.02 0.00 0.00 0.01 0.01
5.6: 0.17 0.00 0.00 0.04 0.00 0.00 0.01 0.01
5.8: 0.24 0.00 0.00 0.06 0.00 0.00 0.01 0.02
6.0: 0.26 0.00 0.00 0.06 0.00 0.00 0.01 0.02
6.2: 0.29 0.00 0.00 0.07 0.00 0.00 0.01 0.03
6.4: 0.31 0.00 0.00 0.08 0.00 0.00 0.01 0.03
6.6: 0.22 0.00 0.00 0.06 0.00 0.00 0.01 0.02
6.8: 0.16 0.00 0.00 0.04 0.00 0.00 0.01 0.01
7.0: 0.14 0.00 0.00 0.04 0.00 0.00 0.00 0.01
7.2: 0.10 0.00 0.00 0.03 0.00 0.00 0.00 0.01
7.4: 0.04 0.00 0.00 0.01 0.00 0.00 0.00 0.00
7.6: 0.08 0.00 0.00 0.01 0.00 0.00 0.01 0.01
7.8: 0.13 0.00 0.00 0.01 0.00 0.00 0.01 0.01
8.0: 0.21 0.01 0.00 0.01 0.00 0.01 0.01 0.03
8.2: 0.43 0.02 0.00 0.01 0.00 0.02 0.03 0.06
8.4: 0.58 0.02 0.00 0.01 0.00 0.03 0.03 0.08
8.6: 0.64 0.03 0.00 0.01 0.00 0.03 0.03 0.09
8.8: 0.67 0.03 0.00 0.01 0.00 0.03 0.03 0.10
9.0: 0.59 0.04 0.00 0.01 0.00 0.03 0.02 0.08
9.2: 0.60 0.04 0.00 0.01 0.00 0.03 0.02 0.08
9.4: 0.60 0.04 0.00 0.01 0.00 0.04 0.02 0.08
9.6: 0.61 0.04 0.00 0.01 0.00 0.04 0.02 0.08
9.8: 0.59 0.05 0.00 0.01 0.00 0.04 0.01 0.08
10.0: 0.55 0.05 0.00 0.01 0.00 0.04 0.01 0.07
10.2: 0.60 0.06 0.00 0.01 0.00 0.04 0.01 0.08
10.4: 0.57 0.06 0.00 0.01 0.00 0.05 0.01 0.08
10.6: 0.53 0.06 0.00 0.01 0.00 0.04 0.01 0.07
10.8: 0.55 0.07 0.00 0.01 0.00 0.05 0.01 0.07
11.0: 0.58 0.08 0.00 0.01 0.00 0.05 0.01 0.08
11.2: 0.60 0.09 0.00 0.01 0.00 0.05 0.01 0.09
11.4: 0.66 0.10 0.00 0.01 0.00 0.06 0.01 0.10
11.6: 0.68 0.11 0.00 0.01 0.00 0.06 0.01 0.10
11.8: 0.71 0.12 0.00 0.01 0.00 0.07 0.01 0.11
12.0: 0.70 0.12 0.00 0.01 0.00 0.07 0.01 0.10
12.2: 0.71 0.14 0.00 0.01 0.00 0.08 0.01 0.10
12.4: 0.69 0.14 0.00 0.01 0.00 0.08 0.01 0.09
12.6: 0.62 0.12 0.00 0.01 0.00 0.08 0.01 0.07
12.8: 0.59 0.11 0.00 0.01 0.00 0.08 0.00 0.07
13.0: 0.52 0.08 0.00 0.01 0.00 0.07 0.00 0.06
13.2: 0.43 0.06 0.00 0.01 0.00 0.05 0.00 0.05
13.4: 0.46 0.06 0.00 0.01 0.00 0.05 0.00 0.05
13.6: 0.41 0.04 0.00 0.01 0.00 0.05 0.00 0.04
13.8: 0.43 0.04 0.00 0.01 0.00 0.04 0.00 0.04
14.0: 0.44 0.04 0.00 0.01 0.00 0.04 0.00 0.04

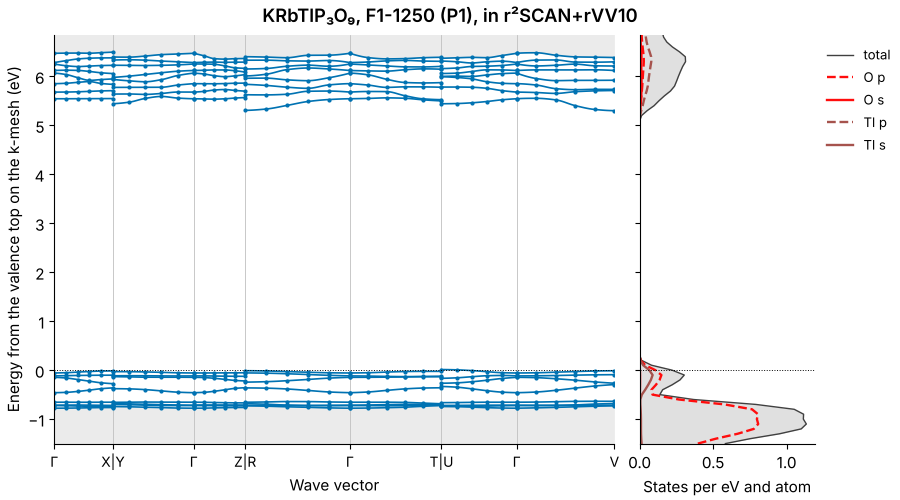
Bands and density of states of F1-1250, in its cell of 60 atoms. The gap is 5.35 eV on the k-mesh, which misses an edge, and 5.29 eV along this path. On the mesh the valence top has most weight on O p, and the conduction bottom on Tl p. Dots are calculated levels and lines join them in order of energy; only 16 bands round the valence top were kept, and any others lie in the grey areas.

F1-2576, an ordering of polymorph F1, has 60 atoms in the cell that was calculated.
Its relaxation, from the learned potential's structure, with the volume in Å³/atom, the pressure in GPa, the largest force in eV/Å and the energy in meV/atom above the last step's:
15.639 +0.92 0.527 +2.62
15.328 +1.62 0.532 +2.70
15.531 -0.07 0.183 +0.26
15.487 -0.12 0.155 +0.23
15.502 +0.01 0.063 +0.02
15.508 0.00 0.047 +0.01
15.509 -0.02 0.014 0.00
Relaxed:
P1; a 7.499, b 10.498, c 11.928, α 86.2, β 84.0, γ 86.7
Rb 0.929 0.289 0.090
K 0.727 0.040 0.912
Rb 0.135 0.138 0.412
K 0.603 0.624 0.090
K 0.194 0.520 0.594
K 0.404 0.376 0.907
Rb 0.806 0.471 0.407
Rb 0.468 0.800 0.413
Tl 0.532 0.187 0.593
Tl 0.265 0.959 0.091
Tl 0.874 0.856 0.589
Tl 0.075 0.707 0.910
P 0.287 0.892 0.681
P 0.451 0.222 0.175
P 0.383 0.439 0.317
P 0.206 0.106 0.825
P 0.943 0.227 0.684
P 0.129 0.558 0.170
P 0.058 0.769 0.317
P 0.877 0.442 0.825
P 0.619 0.562 0.681
P 0.787 0.886 0.179
P 0.709 0.101 0.321
P 0.558 0.779 0.821
O 0.487 0.871 0.719
O 0.489 0.361 0.215
O 0.184 0.465 0.276
O 0.180 0.964 0.785
O 0.850 0.105 0.684
O 0.255 0.208 0.176
O 0.799 0.223 0.323
O 0.399 0.128 0.828
O 0.301 0.980 0.578
O 0.573 0.203 0.071
O 0.360 0.357 0.423
O 0.075 0.122 0.926
O 0.144 0.198 0.720
O 0.160 0.698 0.210
O 0.856 0.793 0.282
O 0.841 0.300 0.789
O 0.520 0.443 0.682
O 0.934 0.542 0.165
O 0.476 0.561 0.313
O 0.073 0.456 0.826
O 0.963 0.314 0.581
O 0.261 0.537 0.070
O 0.048 0.680 0.420
O 0.750 0.465 0.926
O 0.820 0.532 0.717
O 0.815 0.027 0.218
O 0.511 0.128 0.280
O 0.522 0.638 0.785
O 0.203 0.767 0.679
O 0.593 0.863 0.181
O 0.143 0.893 0.317
O 0.754 0.800 0.814
O 0.642 0.648 0.576
O 0.909 0.873 0.073
O 0.686 0.014 0.425
O 0.443 0.797 0.928
Rb has 7 O at 2.81–3.17 Å; K has 7 O at 2.75–3.16 Å; Tl has 7 O at 2.78–3.15 Å; P has 4 O at 1.48–1.62 Å.
By those neighbours, the Rb polyhedra share edges with one another and form chains; the K polyhedra share edges with one another and form isolated groups; the Tl polyhedra share edges with one another and form isolated groups; the P polyhedra share corners with one another and form chains. All the bonds between cations and anions together form a three-dimensional network.

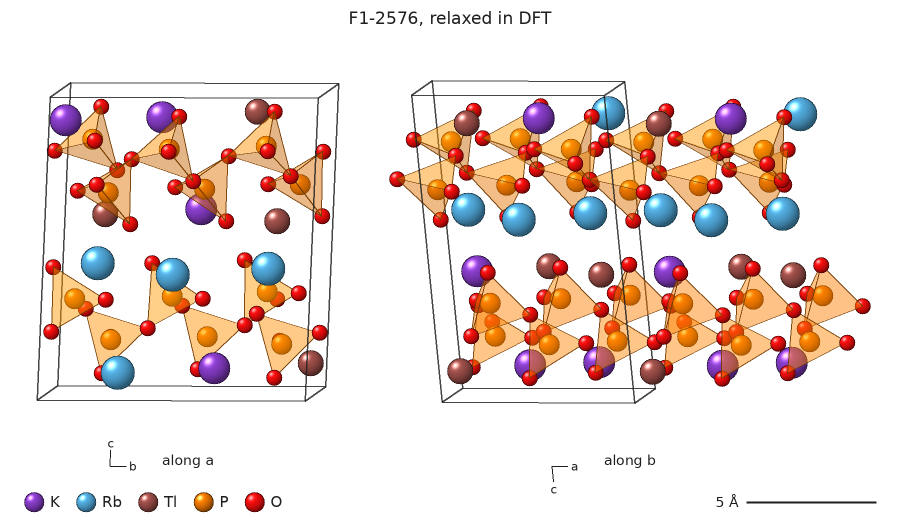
F1-2576, relaxed in DFT, seen along a (left) and along b (right), with its conventional cell outlined. Polyhedra are drawn round P, and the bonds of Rb, K and Tl are left out.

Volume 15.51 Å³/atom. Energy +1.7 meV/atom above DFT's lowest, where the learned potential had +1.6 above its own lowest of these.
On the final k-mesh, 3×3×2, the largest force is 0.015 eV/Å.
The gap is 5.29 eV, and the smallest direct one 5.30 eV.
The valence top lies at k = (0.333, 0.000, 0.500) in the calculated cell's axes, and is, by the weights at the k-mesh's own edge, 57% O p and 41% Tl s. Its inverse masses along x, y and z are 0.06, 0.11 and 0.20 per electron mass.
The conduction bottom lies at k = (0.333, 0.333, 0.500) in the calculated cell's axes, and is, by the weights at the k-mesh's own edge, 53% Tl p, 18% O s, 14% O p and 3% K s. Its inverse masses along x, y and z are 0.66, 0.45 and 0.44 per electron mass.
The relaxation and the bands in r²SCAN+rVV10 took 7087 s on 16 CPU cores (AMD EPYC).
In our DFT code, on that code's own k-mesh, r²SCAN without rVV10 gives a gap of 5.26 eV and the hybrid with 37.7% exact exchange 7.86 eV. That share is 1/ε∞, with ε∞ = 2.65 from r²SCAN's linear response for F1-1, since this one's own ε∞ wasn't calculated. Adding the shift gives 7.89 eV.
The density of states per eV and atom, smeared by 0.1 eV, against the energy in eV from the valence top. An orbital's share counts only what lies in the atoms' spheres. Energies with no states are left out. Columns: total, Rb p, Tl s, Tl p, K d, O s, O p.
-8.0: 0.10 0.08 0.00 0.00 0.00 0.00 0.01
-6.4: 0.02 0.00 0.00 0.00 0.00 0.00 0.01
-6.2: 0.09 0.00 0.00 0.00 0.00 0.01 0.04
-6.0: 0.36 0.00 0.01 0.00 0.00 0.03 0.17
-5.8: 0.77 0.01 0.00 0.00 0.00 0.06 0.38
-5.6: 0.66 0.01 0.00 0.00 0.00 0.05 0.33
-5.4: 0.45 0.00 0.00 0.00 0.00 0.04 0.23
-5.2: 0.57 0.01 0.01 0.00 0.00 0.04 0.29
-5.0: 0.59 0.01 0.00 0.00 0.00 0.04 0.32
-4.8: 0.39 0.00 0.00 0.00 0.00 0.03 0.21
-4.6: 0.12 0.00 0.00 0.00 0.00 0.01 0.07
-4.4: 0.21 0.00 0.01 0.00 0.00 0.01 0.11
-4.2: 0.52 0.00 0.02 0.00 0.00 0.01 0.30
-4.0: 0.54 0.00 0.01 0.00 0.00 0.02 0.32
-3.8: 0.44 0.00 0.01 0.00 0.00 0.02 0.26
-3.6: 0.46 0.00 0.02 0.00 0.00 0.02 0.27
-3.4: 0.36 0.00 0.02 0.00 0.00 0.01 0.21
-3.2: 0.53 0.00 0.01 0.00 0.00 0.01 0.34
-3.0: 0.66 0.00 0.01 0.00 0.00 0.01 0.43
-2.8: 0.44 0.00 0.01 0.00 0.00 0.01 0.28
-2.6: 0.38 0.00 0.01 0.00 0.00 0.00 0.24
-2.4: 0.70 0.00 0.00 0.00 0.00 0.00 0.46
-2.2: 0.74 0.00 0.01 0.00 0.00 0.00 0.48
-2.0: 0.60 0.00 0.01 0.00 0.00 0.00 0.39
-1.8: 0.54 0.00 0.01 0.00 0.00 0.00 0.36
-1.6: 0.56 0.00 0.02 0.00 0.00 0.00 0.38
-1.4: 0.85 0.00 0.01 0.00 0.00 0.00 0.59
-1.2: 1.12 0.00 0.01 0.00 0.00 0.00 0.79
-1.0: 1.13 0.00 0.01 0.00 0.00 0.00 0.81
-0.8: 0.92 0.00 0.00 0.00 0.00 0.00 0.67
-0.6: 0.29 0.00 0.01 0.00 0.00 0.00 0.20
-0.4: 0.15 0.00 0.04 0.00 0.00 0.00 0.07
-0.2: 0.29 0.00 0.08 0.00 0.00 0.00 0.14
0.0: 0.19 0.00 0.06 0.00 0.00 0.00 0.09
0.2: 0.01 0.00 0.00 0.00 0.00 0.00 0.00
5.2: 0.03 0.00 0.00 0.01 0.00 0.00 0.00
5.4: 0.11 0.00 0.00 0.02 0.00 0.01 0.01
5.6: 0.19 0.00 0.00 0.04 0.00 0.01 0.01
5.8: 0.26 0.00 0.00 0.06 0.00 0.01 0.02
6.0: 0.23 0.00 0.00 0.06 0.00 0.01 0.02
6.2: 0.24 0.00 0.00 0.06 0.00 0.01 0.02
6.4: 0.25 0.00 0.00 0.06 0.00 0.01 0.02
6.6: 0.21 0.00 0.00 0.05 0.00 0.01 0.02
6.8: 0.21 0.00 0.00 0.05 0.00 0.01 0.02
7.0: 0.16 0.00 0.00 0.04 0.00 0.01 0.01
7.2: 0.11 0.00 0.00 0.03 0.00 0.00 0.01
7.4: 0.06 0.00 0.00 0.01 0.00 0.00 0.01
7.6: 0.12 0.00 0.00 0.01 0.00 0.01 0.01
7.8: 0.12 0.00 0.00 0.01 0.00 0.01 0.01
8.0: 0.26 0.00 0.00 0.01 0.01 0.01 0.03
8.2: 0.46 0.00 0.00 0.01 0.02 0.03 0.06
8.4: 0.60 0.00 0.00 0.01 0.03 0.03 0.08
8.6: 0.64 0.00 0.00 0.01 0.03 0.03 0.09
8.8: 0.63 0.00 0.00 0.01 0.03 0.03 0.09
9.0: 0.62 0.00 0.00 0.01 0.04 0.02 0.08
9.2: 0.59 0.00 0.00 0.01 0.04 0.02 0.07
9.4: 0.63 0.00 0.00 0.01 0.04 0.02 0.08
9.6: 0.63 0.00 0.00 0.01 0.05 0.02 0.08
9.8: 0.58 0.00 0.00 0.01 0.05 0.01 0.08
10.0: 0.56 0.00 0.00 0.01 0.06 0.01 0.08
10.2: 0.58 0.00 0.00 0.01 0.07 0.01 0.08
10.4: 0.56 0.00 0.00 0.01 0.07 0.01 0.08
10.6: 0.50 0.00 0.00 0.01 0.06 0.01 0.07

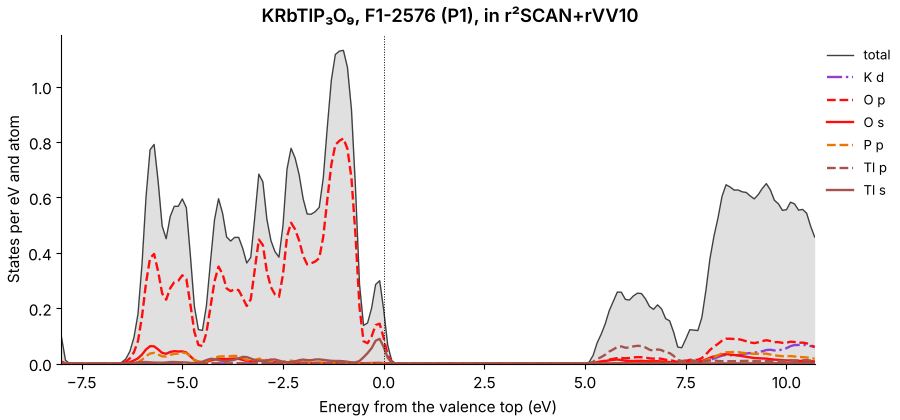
Density of states of F1-2576, smeared by 0.1 eV. The gap on the k-mesh is 5.29 eV. The valence top has most weight on O p, and the conduction bottom on Tl p. No bands along a path were calculated for this cell of 60 atoms.

F1-287, an ordering of polymorph F1, has 60 atoms in the cell that was calculated.
Its relaxation, from the learned potential's structure, with the volume in Å³/atom, the pressure in GPa, the largest force in eV/Å and the energy in meV/atom above the last step's:
15.639 +0.93 0.483 +3.50
15.328 +1.63 0.483 +3.42
15.412 +0.47 0.189 +0.49
15.516 -0.25 0.251 +0.47
15.518 -0.10 0.084 +0.07
15.476 +0.05 0.066 +0.04
15.487 0.00 0.014 0.00
Relaxed:
P1; a 7.542, b 10.428, c 11.920, α 85.7, β 84.2, γ 87.0
K 0.536 0.193 0.590
Rb 0.739 0.044 0.908
K 0.135 0.139 0.411
Rb 0.392 0.372 0.915
K 0.265 0.954 0.091
K 0.859 0.856 0.593
Rb 0.062 0.709 0.906
Rb 0.465 0.806 0.409
Tl 0.930 0.291 0.096
Tl 0.598 0.625 0.089
Tl 0.199 0.521 0.589
Tl 0.800 0.477 0.413
P 0.283 0.899 0.673
P 0.454 0.213 0.185
P 0.387 0.432 0.322
P 0.222 0.108 0.819
P 0.957 0.224 0.674
P 0.123 0.558 0.184
P 0.042 0.776 0.323
P 0.877 0.436 0.819
P 0.612 0.560 0.679
P 0.789 0.891 0.176
P 0.724 0.101 0.325
P 0.542 0.777 0.818
O 0.480 0.866 0.711
O 0.484 0.358 0.217
O 0.187 0.462 0.287
O 0.183 0.968 0.780
O 0.869 0.101 0.670
O 0.261 0.191 0.187
O 0.814 0.226 0.323
O 0.417 0.126 0.812
O 0.306 0.992 0.572
O 0.575 0.195 0.080
O 0.371 0.344 0.426
O 0.108 0.125 0.926
O 0.153 0.202 0.716
O 0.153 0.699 0.223
O 0.846 0.796 0.281
O 0.847 0.296 0.777
O 0.523 0.436 0.677
O 0.929 0.538 0.183
O 0.479 0.556 0.320
O 0.070 0.457 0.818
O 0.979 0.313 0.571
O 0.246 0.543 0.080
O 0.021 0.691 0.429
O 0.755 0.450 0.923
O 0.811 0.533 0.717
O 0.820 0.031 0.218
O 0.522 0.126 0.291
O 0.508 0.633 0.784
O 0.187 0.779 0.667
O 0.595 0.874 0.170
O 0.130 0.900 0.321
O 0.736 0.794 0.817
O 0.631 0.651 0.577
O 0.919 0.875 0.075
O 0.713 0.014 0.429
O 0.419 0.799 0.921
Rb has 7 O at 2.83–3.15 Å; K has 7 O at 2.74–3.13 Å; Tl has 7 O at 2.80–3.19 Å; P has 4 O at 1.48–1.62 Å.
By those neighbours, the Rb polyhedra share edges with one another and form isolated groups and chains; the K polyhedra share edges with one another and form isolated groups; the Tl polyhedra share edges with one another and form isolated groups; the P polyhedra share corners with one another and form chains. All the bonds between cations and anions together form a three-dimensional network.

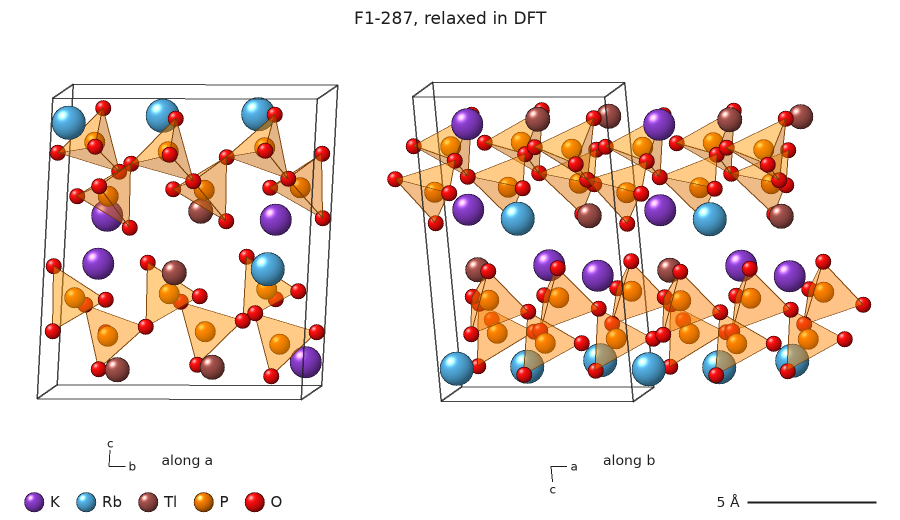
F1-287, relaxed in DFT, seen along a (left) and along b (right), with its conventional cell outlined. Polyhedra are drawn round P, and the bonds of Rb, K and Tl are left out.

Volume 15.49 Å³/atom. Energy +0.8 meV/atom above DFT's lowest, where the learned potential had +0.7 above its own lowest of these.
On the final k-mesh, 3×3×2, the largest force is 0.039 eV/Å.
The gap is 5.20 eV, and the smallest direct one 5.27 eV.
The valence top lies at k = (0.000, 0.000, 0.500) in the calculated cell's axes, and is, by the weights at the k-mesh's own edge, 59% O p and 39% Tl s. Its inverse masses along x, y and z are 0.23, 0.18 and 0.14 per electron mass.
The conduction bottom lies at k = (0.333, 0.333, 0.500) in the calculated cell's axes, and is, by the weights at the k-mesh's own edge, 54% Tl p, 17% O s, 15% O p and 3% Rb s. Its inverse masses along x, y and z are 0.69, 0.30 and 0.32 per electron mass.
The relaxation and the bands in r²SCAN+rVV10 took 15394 s on 16 CPU cores (AMD EPYC).
In our DFT code, on that code's own k-mesh, r²SCAN without rVV10 gives a gap of 5.22 eV and the hybrid with 37.7% exact exchange 7.83 eV. That share is 1/ε∞, with ε∞ = 2.65 from r²SCAN's linear response for F1-1, since this one's own ε∞ wasn't calculated. Adding the shift gives 7.81 eV.
The density of states per eV and atom, smeared by 0.1 eV, against the energy in eV from the valence top. An orbital's share counts only what lies in the atoms' spheres. Energies with no states are left out. Columns: total, Tl s, Tl p, K d, O s, O p.
-8.0: 0.02 0.00 0.00 0.00 0.00 0.00
-6.4: 0.03 0.00 0.00 0.00 0.00 0.01
-6.2: 0.12 0.00 0.00 0.00 0.01 0.05
-6.0: 0.45 0.01 0.00 0.00 0.04 0.21
-5.8: 0.84 0.00 0.00 0.00 0.07 0.42
-5.6: 0.57 0.00 0.00 0.00 0.04 0.29
-5.4: 0.48 0.01 0.00 0.00 0.04 0.24
-5.2: 0.56 0.00 0.00 0.00 0.04 0.29
-5.0: 0.59 0.00 0.00 0.00 0.04 0.32
-4.8: 0.31 0.00 0.00 0.00 0.02 0.17
-4.6: 0.10 0.00 0.00 0.00 0.00 0.06
-4.4: 0.26 0.01 0.00 0.00 0.01 0.14
-4.2: 0.60 0.02 0.00 0.00 0.02 0.34
-4.0: 0.51 0.01 0.00 0.00 0.02 0.30
-3.8: 0.46 0.01 0.00 0.00 0.02 0.27
-3.6: 0.43 0.02 0.00 0.00 0.02 0.25
-3.4: 0.34 0.02 0.00 0.00 0.01 0.20
-3.2: 0.61 0.01 0.00 0.00 0.01 0.40
-3.0: 0.57 0.01 0.00 0.00 0.01 0.37
-2.8: 0.42 0.02 0.00 0.00 0.01 0.26
-2.6: 0.47 0.01 0.00 0.00 0.00 0.30
-2.4: 0.72 0.00 0.00 0.00 0.00 0.47
-2.2: 0.74 0.01 0.00 0.00 0.00 0.48
-2.0: 0.57 0.01 0.00 0.00 0.00 0.38
-1.8: 0.53 0.01 0.00 0.00 0.00 0.36
-1.6: 0.61 0.01 0.00 0.00 0.00 0.41
-1.4: 0.89 0.01 0.00 0.00 0.00 0.62
-1.2: 1.13 0.01 0.00 0.00 0.00 0.80
-1.0: 1.12 0.01 0.00 0.00 0.00 0.80
-0.8: 0.84 0.00 0.00 0.00 0.00 0.61
-0.6: 0.19 0.01 0.00 0.00 0.00 0.13
-0.4: 0.16 0.04 0.00 0.00 0.00 0.08
-0.2: 0.30 0.09 0.00 0.00 0.00 0.15
0.0: 0.15 0.05 0.00 0.00 0.00 0.07
0.2: 0.01 0.00 0.00 0.00 0.00 0.00
5.0: 0.01 0.00 0.00 0.00 0.00 0.00
5.2: 0.08 0.00 0.02 0.00 0.01 0.01
5.4: 0.12 0.00 0.03 0.00 0.01 0.01
5.6: 0.16 0.00 0.04 0.00 0.01 0.01
5.8: 0.25 0.00 0.06 0.00 0.01 0.02
6.0: 0.29 0.00 0.07 0.00 0.01 0.02
6.2: 0.23 0.00 0.06 0.00 0.01 0.02
6.4: 0.20 0.00 0.05 0.00 0.01 0.02
6.6: 0.17 0.00 0.04 0.00 0.01 0.02
6.8: 0.18 0.00 0.05 0.00 0.01 0.01
7.0: 0.17 0.00 0.04 0.00 0.01 0.01
7.2: 0.12 0.00 0.02 0.00 0.01 0.01
7.4: 0.15 0.00 0.03 0.00 0.01 0.02
7.6: 0.12 0.00 0.02 0.00 0.01 0.01
7.8: 0.17 0.00 0.01 0.00 0.01 0.02
8.0: 0.29 0.00 0.01 0.01 0.02 0.04
8.2: 0.41 0.00 0.01 0.02 0.02 0.06
8.4: 0.59 0.00 0.01 0.03 0.03 0.08
8.6: 0.66 0.00 0.01 0.03 0.03 0.09
8.8: 0.60 0.00 0.01 0.03 0.03 0.08
9.0: 0.60 0.00 0.01 0.04 0.02 0.08
9.2: 0.64 0.00 0.01 0.04 0.02 0.08
9.4: 0.63 0.00 0.01 0.04 0.02 0.08
9.6: 0.59 0.00 0.01 0.04 0.02 0.08
9.8: 0.58 0.00 0.01 0.05 0.01 0.08
10.0: 0.57 0.00 0.01 0.05 0.01 0.08
10.2: 0.57 0.00 0.01 0.06 0.01 0.08
10.4: 0.56 0.00 0.01 0.06 0.01 0.08
10.6: 0.54 0.00 0.01 0.06 0.01 0.07

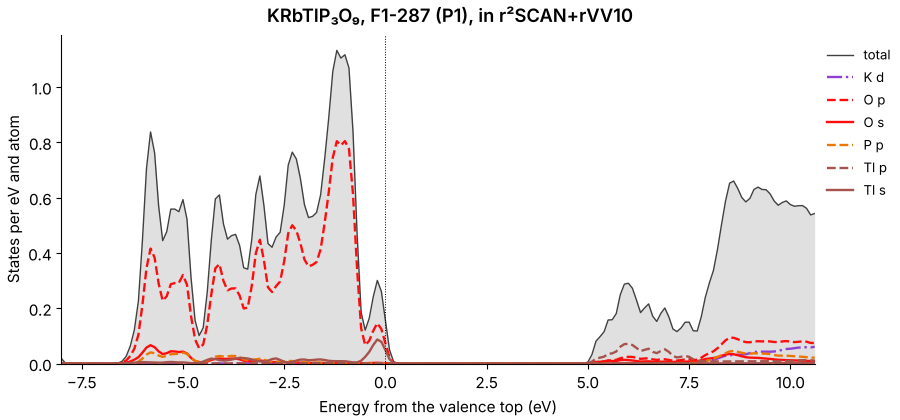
Density of states of F1-287, smeared by 0.1 eV. The gap on the k-mesh is 5.20 eV. The valence top has most weight on O p, and the conduction bottom on Tl p. No bands along a path were calculated for this cell of 60 atoms.

F1-SQS, a special quasirandom structure of polymorph F1, has 60 atoms in the cell that was calculated.
Its relaxation, from the learned potential's structure, with the volume in Å³/atom, the pressure in GPa, the largest force in eV/Å and the energy in meV/atom above the last step's:
15.641 +0.72 0.280 +0.72
15.330 +1.40 0.296 +0.84
15.518 -0.09 0.028 0.00
Relaxed:
P1; a 7.548, b 10.458, c 11.899, α 85.9, β 84.3, γ 86.6
K 0.935 0.286 0.091
K 0.728 0.043 0.909
K 0.867 0.862 0.589
K 0.467 0.808 0.411
Rb 0.528 0.190 0.594
Rb 0.197 0.523 0.592
Rb 0.803 0.473 0.409
Rb 0.063 0.708 0.911
Tl 0.135 0.144 0.405
Tl 0.596 0.629 0.088
Tl 0.407 0.372 0.908
Tl 0.264 0.959 0.093
P 0.277 0.894 0.677
P 0.462 0.225 0.176
P 0.388 0.439 0.320
P 0.204 0.105 0.826
P 0.949 0.222 0.679
P 0.125 0.553 0.177
P 0.052 0.770 0.320
P 0.880 0.437 0.823
P 0.624 0.566 0.678
P 0.782 0.888 0.181
P 0.716 0.102 0.322
P 0.548 0.782 0.817
O 0.479 0.871 0.712
O 0.493 0.366 0.216
O 0.188 0.461 0.283
O 0.176 0.965 0.784
O 0.861 0.098 0.681
O 0.267 0.210 0.171
O 0.805 0.225 0.323
O 0.398 0.122 0.831
O 0.290 0.982 0.573
O 0.591 0.204 0.075
O 0.374 0.351 0.424
O 0.074 0.123 0.926
O 0.148 0.199 0.719
O 0.150 0.695 0.216
O 0.852 0.795 0.284
O 0.842 0.298 0.782
O 0.533 0.444 0.674
O 0.934 0.530 0.173
O 0.472 0.564 0.320
O 0.074 0.452 0.824
O 0.965 0.309 0.575
O 0.254 0.538 0.075
O 0.037 0.685 0.426
O 0.758 0.454 0.927
O 0.820 0.535 0.720
O 0.820 0.029 0.218
O 0.518 0.131 0.282
O 0.519 0.638 0.782
O 0.191 0.770 0.676
O 0.586 0.872 0.189
O 0.144 0.892 0.318
O 0.741 0.804 0.814
O 0.645 0.655 0.576
O 0.895 0.870 0.074
O 0.696 0.013 0.425
O 0.427 0.800 0.922
Rb has 7 O at 2.82–3.14 Å; K has 7 O at 2.76–3.14 Å; Tl has 7 O at 2.80–3.19 Å; P has 4 O at 1.48–1.62 Å.
By those neighbours, the Rb polyhedra share edges with one another and form isolated groups; the K polyhedra share edges with one another and form isolated groups; the Tl polyhedra share edges with one another and form isolated groups; the P polyhedra share corners with one another and form chains. All the bonds between cations and anions together form a three-dimensional network.

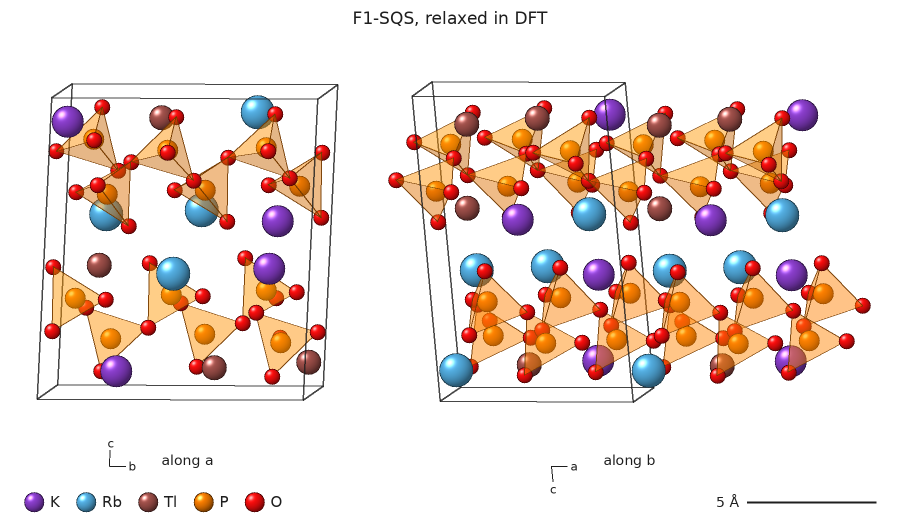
F1-SQS, relaxed in DFT, seen along a (left) and along b (right), with its conventional cell outlined. Polyhedra are drawn round P, and the bonds of Rb, K and Tl are left out.

Volume 15.52 Å³/atom. Energy +1.7 meV/atom above DFT's lowest, where the learned potential had +1.6 above its own lowest of these.
On the final k-mesh, 3×3×2, the largest force is 0.025 eV/Å.
The gap is 5.29 eV, and direct.
The valence top lies at k = (0.333, 0.333, 0.500) in the calculated cell's axes, and is, by the weights at the k-mesh's own edge, 59% O p and 39% Tl s. Its inverse masses along x, y and z are 0.17, 0.09 and 0.21 per electron mass.
The conduction bottom lies at k = (0.333, 0.333, 0.500) in the calculated cell's axes, and is, by the weights at the k-mesh's own edge, 52% Tl p, 18% O s, 15% O p, 4% K s and 3% P s. Its inverse masses along x, y and z are 0.13, 0.82 and 0.37 per electron mass.
The relaxation and the bands in r²SCAN+rVV10 took 6169 s on 16 CPU cores (AMD EPYC).
In our DFT code, on that code's own k-mesh, r²SCAN without rVV10 gives a gap of 5.31 eV and the hybrid with 37.7% exact exchange 7.93 eV. That share is 1/ε∞, with ε∞ = 2.65 from r²SCAN's linear response for F1-1. Adding the shift gives 7.92 eV.
The density of states per eV and atom, smeared by 0.1 eV, against the energy in eV from the valence top. An orbital's share counts only what lies in the atoms' spheres. Energies with no states are left out. Columns: total, O s, O p, K d, Tl s, Tl p.
-8.0: 0.03 0.00 0.00 0.00 0.00 0.00
-6.4: 0.02 0.00 0.01 0.00 0.00 0.00
-6.2: 0.11 0.01 0.05 0.00 0.00 0.00
-6.0: 0.40 0.04 0.19 0.00 0.01 0.00
-5.8: 0.82 0.06 0.41 0.00 0.00 0.00
-5.6: 0.61 0.05 0.31 0.00 0.00 0.00
-5.4: 0.46 0.04 0.24 0.00 0.00 0.00
-5.2: 0.57 0.04 0.29 0.00 0.01 0.00
-5.0: 0.59 0.04 0.32 0.00 0.00 0.00
-4.8: 0.35 0.02 0.19 0.00 0.00 0.00
-4.6: 0.11 0.01 0.06 0.00 0.00 0.00
-4.4: 0.23 0.01 0.13 0.00 0.01 0.00
-4.2: 0.56 0.02 0.32 0.00 0.02 0.00
-4.0: 0.52 0.02 0.31 0.00 0.01 0.00
-3.8: 0.45 0.02 0.26 0.00 0.01 0.00
-3.6: 0.43 0.02 0.25 0.00 0.02 0.00
-3.4: 0.35 0.01 0.20 0.00 0.02 0.00
-3.2: 0.58 0.01 0.38 0.00 0.01 0.00
-3.0: 0.63 0.01 0.41 0.00 0.01 0.00
-2.8: 0.43 0.01 0.27 0.00 0.01 0.00
-2.6: 0.39 0.00 0.24 0.00 0.01 0.00
-2.4: 0.75 0.00 0.49 0.00 0.01 0.00
-2.2: 0.73 0.00 0.48 0.00 0.01 0.00
-2.0: 0.54 0.00 0.35 0.00 0.01 0.00
-1.8: 0.56 0.00 0.38 0.00 0.01 0.00
-1.6: 0.59 0.00 0.40 0.00 0.02 0.00
-1.4: 0.87 0.00 0.60 0.00 0.01 0.00
-1.2: 1.14 0.00 0.81 0.00 0.01 0.00
-1.0: 1.14 0.00 0.82 0.00 0.01 0.00
-0.8: 0.91 0.00 0.66 0.00 0.00 0.00
-0.6: 0.17 0.00 0.12 0.00 0.00 0.00
-0.4: 0.15 0.00 0.08 0.00 0.04 0.00
-0.2: 0.32 0.00 0.16 0.00 0.09 0.00
0.0: 0.17 0.00 0.08 0.00 0.05 0.00
0.2: 0.01 0.00 0.00 0.00 0.00 0.00
5.2: 0.03 0.00 0.00 0.00 0.00 0.01
5.4: 0.14 0.01 0.01 0.00 0.00 0.03
5.6: 0.16 0.01 0.01 0.00 0.00 0.04
5.8: 0.23 0.01 0.02 0.00 0.00 0.05
6.0: 0.26 0.01 0.02 0.00 0.00 0.06
6.2: 0.30 0.01 0.03 0.00 0.00 0.07
6.4: 0.28 0.01 0.02 0.00 0.00 0.07
6.6: 0.17 0.01 0.01 0.00 0.00 0.04
6.8: 0.11 0.00 0.01 0.00 0.00 0.03
7.0: 0.14 0.01 0.01 0.00 0.00 0.03
7.2: 0.13 0.01 0.01 0.00 0.00 0.03
7.4: 0.15 0.01 0.01 0.00 0.00 0.03
7.6: 0.11 0.01 0.01 0.00 0.00 0.02
7.8: 0.12 0.01 0.02 0.00 0.00 0.01
8.0: 0.28 0.02 0.03 0.01 0.00 0.01
8.2: 0.50 0.03 0.07 0.02 0.00 0.01
8.4: 0.63 0.03 0.09 0.03 0.00 0.01
8.6: 0.65 0.03 0.09 0.03 0.00 0.01
8.8: 0.63 0.03 0.09 0.03 0.00 0.01
9.0: 0.55 0.02 0.07 0.03 0.00 0.01
9.2: 0.62 0.02 0.08 0.04 0.00 0.01
9.4: 0.66 0.02 0.09 0.05 0.00 0.01
9.6: 0.60 0.02 0.08 0.05 0.00 0.01
9.8: 0.59 0.01 0.08 0.05 0.00 0.01
10.0: 0.57 0.01 0.08 0.06 0.00 0.01
10.2: 0.58 0.01 0.08 0.06 0.00 0.01
10.4: 0.50 0.01 0.07 0.06 0.00 0.01
10.6: 0.50 0.01 0.07 0.06 0.00 0.01

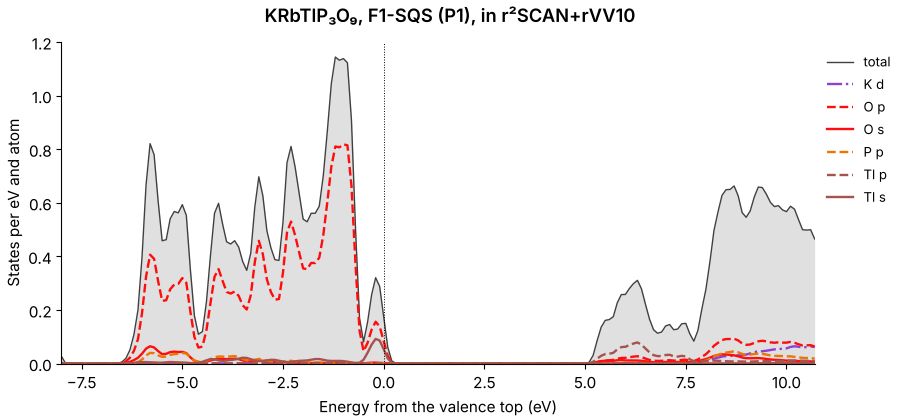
Density of states of F1-SQS, smeared by 0.1 eV. The gap on the k-mesh is 5.29 eV. The valence top has most weight on O p, and the conduction bottom on Tl p. No bands along a path were calculated for this cell of 60 atoms.
